# The orderings of Yb8Sm4Eu15 on framework F2

Yb8Sm4Eu15 is treated as an alloy, with no charges. This lists ways in which its elements can be arranged on one framework, each relaxed, atoms and cell together. These energies come from a learned interatomic potential, not from DFT, and are for static structures at zero pressure.

Framework F2 was taken from state S430. In its cell of 54 atoms, Sm, Eu and Yb share sites, which gives 1031615430415877967660 arrangements. With the shared sites taken as alike it has space group Cm, and 2 symmetry operations map the cell on itself. 2088 distinct ones were relaxed. A lattice cluster expansion proposed most of them, by importance sampling, but every energy is the potential's own. In 208 the atoms left the framework as they relaxed.

The mean cell, in Å and degrees: a 7.312, b 7.311, c 46.425, α 85.2, β 88.2, γ 62.8
Every site is shared.
The shared sites:
1 0.801 0.734 0.895
2 0.305 0.717 0.920
3 0.806 0.218 0.920
4 0.301 0.234 0.895
5 0.549 0.437 0.993
6 0.545 0.954 0.968
7 0.049 0.937 0.993
8 0.045 0.454 0.968
9 0.033 0.687 0.525
10 0.668 0.573 0.482
11 0.168 0.073 0.482
12 0.119 0.234 0.258
13 0.533 0.187 0.525
14 0.320 0.960 0.408
15 0.813 0.869 0.601
16 0.313 0.368 0.601
17 0.819 0.459 0.407
18 0.724 0.034 0.447
19 0.225 0.534 0.447
20 0.064 0.580 0.676
21 0.062 0.070 0.702
22 0.043 0.869 0.139
23 0.081 0.756 0.290
24 0.961 0.356 0.332
25 0.461 0.856 0.332
26 0.544 0.369 0.139
27 0.397 0.400 0.369
28 0.898 0.901 0.369
29 0.298 0.577 0.213
30 0.798 0.078 0.213
31 0.620 0.734 0.258
32 0.312 0.296 0.749
33 0.581 0.256 0.290
34 0.497 0.707 0.556
35 0.565 0.080 0.676
36 0.816 0.574 0.185
37 0.316 0.074 0.185
38 0.798 0.370 0.630
39 0.557 0.014 0.822
40 0.057 0.513 0.822
41 0.061 0.997 0.848
42 0.562 0.497 0.848
43 0.047 0.378 0.113
44 0.997 0.206 0.556
45 0.294 0.655 0.066
46 0.297 0.870 0.630
47 0.548 0.878 0.112
48 0.793 0.669 0.040
49 0.812 0.795 0.749
50 0.795 0.155 0.066
51 0.293 0.170 0.040
52 0.315 0.780 0.775
53 0.815 0.280 0.775
54 0.561 0.569 0.702

Each line gives the elements on the shared sites in that order, the space group before relaxing if it isn't P1, the number of arrangements that symmetry makes the same as this one, the relaxed volume in Å³/atom, and the energy in meV per atom above the lowest state of Yb8Sm4Eu15 that the search found. These are the 100 lowest of the 2088, in no order.

Sm Sm Sm Sm Sm Sm Sm Sm Eu Eu Eu Eu Yb Eu Eu Yb Eu Eu Eu Yb Eu Eu Eu Eu Yb Eu Eu Eu Eu Eu Eu Eu Eu Eu Eu Yb Eu Eu Eu Yb Yb Yb Yb Eu Eu Yb Yb Yb Eu Yb Yb Yb Yb Eu, ×2, 40.43, +4.6
Sm Sm Sm Sm Sm Sm Sm Sm Eu Eu Eu Eu Eu Eu Eu Eu Eu Eu Eu Eu Eu Eu Eu Eu Eu Eu Eu Eu Eu Eu Eu Eu Eu Eu Eu Eu Yb Eu Eu Yb Yb Yb Yb Yb Yb Yb Yb Yb Yb Yb Yb Yb Yb Yb, ×2, 40.43, +3.5
Sm Sm Sm Sm Sm Sm Sm Sm Eu Eu Eu Eu Eu Eu Eu Eu Eu Yb Eu Eu Eu Eu Eu Eu Eu Eu Eu Eu Eu Eu Eu Eu Eu Eu Eu Eu Eu Eu Yb Yb Yb Yb Yb Yb Yb Yb Yb Yb Yb Yb Yb Yb Yb Eu, ×2, 40.47, +3.7
Sm Sm Sm Sm Sm Sm Sm Sm Eu Eu Eu Eu Eu Eu Eu Yb Eu Eu Eu Eu Eu Eu Eu Eu Eu Eu Eu Eu Eu Eu Eu Eu Eu Eu Eu Eu Eu Eu Yb Eu Yb Yb Yb Yb Yb Yb Yb Yb Yb Yb Yb Yb Yb Yb, ×2, 40.46, +4.0
Sm Sm Sm Sm Sm Sm Sm Sm Eu Eu Eu Eu Eu Eu Eu Eu Eu Eu Eu Eu Eu Eu Eu Eu Eu Eu Eu Eu Eu Eu Eu Yb Eu Eu Eu Eu Eu Eu Yb Yb Yb Eu Yb Yb Yb Yb Yb Yb Yb Yb Yb Yb Yb Yb, ×2, 40.47, +3.9
Sm Sm Sm Sm Sm Sm Sm Sm Eu Eu Eu Eu Eu Eu Eu Eu Eu Eu Eu Eu Eu Eu Eu Eu Yb Eu Eu Eu Eu Eu Eu Eu Eu Eu Eu Eu Eu Eu Yb Yb Yb Yb Yb Yb Yb Yb Eu Yb Yb Yb Yb Yb Yb Yb, ×2, 40.45, +3.6
Sm Sm Sm Sm Sm Sm Sm Sm Eu Eu Eu Eu Eu Eu Eu Eu Eu Eu Eu Eu Eu Eu Eu Yb Eu Eu Eu Eu Eu Eu Yb Eu Eu Eu Eu Eu Eu Yb Yb Yb Yb Yb Eu Eu Yb Eu Yb Yb Yb Yb Yb Yb Yb Yb, ×2, 40.46, +3.6
Sm Sm Sm Sm Sm Sm Sm Sm Eu Eu Eu Eu Eu Eu Eu Eu Eu Eu Eu Eu Eu Yb Eu Eu Yb Eu Eu Eu Eu Eu Eu Eu Eu Yb Yb Yb Eu Eu Yb Yb Yb Yb Eu Eu Yb Eu Yb Yb Yb Eu Yb Yb Eu Yb, ×2, 40.42, +4.2
Sm Sm Sm Sm Sm Sm Sm Sm Eu Yb Eu Eu Eu Eu Eu Eu Eu Eu Eu Yb Yb Eu Eu Eu Eu Eu Eu Eu Eu Eu Yb Eu Eu Yb Eu Yb Eu Eu Eu Yb Yb Yb Eu Eu Eu Eu Yb Yb Yb Yb Yb Yb Yb Eu, ×2, 40.43, +4.2
Sm Sm Sm Sm Sm Sm Sm Sm Eu Eu Eu Eu Eu Eu Eu Eu Eu Eu Eu Eu Eu Eu Eu Eu Eu Eu Eu Eu Eu Yb Eu Eu Eu Eu Eu Eu Eu Eu Yb Yb Yb Yb Yb Yb Eu Yb Yb Yb Yb Yb Yb Yb Yb Yb, ×2, 40.44, +3.6
Sm Sm Sm Sm Sm Sm Sm Sm Eu Eu Eu Eu Eu Eu Eu Eu Eu Eu Eu Eu Eu Yb Eu Eu Eu Eu Eu Eu Eu Eu Eu Eu Eu Eu Eu Eu Eu Eu Yb Yb Yb Yb Yb Yb Yb Yb Yb Yb Eu Yb Yb Yb Yb Yb, ×2, 40.46, +3.4
Sm Sm Sm Sm Sm Sm Sm Sm Eu Eu Eu Yb Eu Eu Eu Eu Eu Eu Eu Eu Eu Eu Eu Eu Eu Eu Eu Eu Eu Eu Eu Eu Eu Eu Eu Eu Eu Eu Yb Yb Yb Yb Yb Yb Yb Yb Yb Yb Yb Yb Yb Yb Eu Yb, ×2, 40.42, +3.4
Sm Sm Sm Sm Sm Sm Sm Sm Eu Eu Eu Eu Eu Eu Eu Eu Eu Eu Eu Eu Eu Eu Yb Eu Eu Eu Eu Eu Eu Eu Eu Eu Eu Eu Eu Eu Eu Eu Yb Yb Yb Yb Yb Yb Yb Yb Yb Yb Yb Yb Yb Yb Eu Yb, ×2, 40.45, +3.9
Sm Sm Sm Sm Sm Sm Sm Sm Eu Eu Yb Eu Eu Eu Eu Eu Eu Eu Eu Eu Eu Eu Eu Eu Eu Eu Eu Eu Eu Eu Eu Eu Eu Eu Eu Eu Eu Eu Yb Yb Yb Yb Yb Eu Yb Yb Yb Yb Yb Yb Yb Yb Yb Yb, ×2, 40.48, +3.4
Sm Sm Sm Sm Sm Sm Sm Sm Eu Eu Eu Eu Eu Eu Eu Eu Eu Eu Eu Eu Eu Eu Eu Eu Eu Eu Eu Eu Eu Eu Yb Eu Eu Eu Eu Eu Eu Eu Yb Yb Yb Eu Yb Yb Yb Yb Yb Yb Yb Yb Yb Yb Yb Yb, ×2, 40.45, +3.7
Sm Sm Sm Sm Sm Sm Sm Sm Eu Eu Eu Eu Eu Eu Eu Yb Eu Eu Eu Eu Eu Eu Eu Eu Eu Eu Eu Eu Eu Eu Eu Eu Eu Eu Eu Eu Eu Eu Yb Yb Yb Yb Yb Yb Yb Eu Yb Yb Yb Yb Yb Yb Yb Yb, ×2, 40.46, +3.6
Sm Sm Sm Sm Sm Sm Sm Sm Eu Eu Eu Eu Eu Eu Eu Eu Eu Eu Eu Eu Eu Eu Eu Eu Eu Eu Yb Eu Eu Eu Eu Eu Eu Eu Eu Eu Eu Eu Yb Yb Yb Yb Yb Yb Eu Yb Yb Yb Yb Yb Yb Yb Yb Yb, ×2, 40.46, +3.7
Sm Sm Sm Sm Sm Sm Sm Sm Eu Eu Eu Eu Eu Eu Eu Eu Eu Eu Eu Eu Eu Eu Eu Eu Eu Eu Eu Eu Eu Eu Eu Eu Eu Eu Eu Eu Eu Yb Yb Yb Yb Eu Yb Yb Yb Yb Yb Yb Yb Yb Yb Yb Yb Yb, ×2, 40.46, +4.2
Yb Yb Yb Yb Sm Sm Sm Sm Eu Yb Eu Eu Eu Yb Eu Eu Eu Eu Eu Yb Eu Yb Eu Eu Eu Yb Eu Eu Eu Eu Eu Eu Eu Eu Eu Yb Yb Yb Eu Yb Eu Eu Yb Eu Sm Eu Yb Sm Eu Sm Sm Yb Eu Eu, ×2, 40.42, +4.3
Sm Sm Sm Sm Sm Sm Yb Sm Eu Eu Eu Eu Eu Eu Eu Eu Eu Eu Eu Eu Eu Eu Eu Eu Eu Eu Eu Eu Eu Eu Eu Eu Eu Eu Eu Eu Eu Eu Yb Yb Yb Yb Yb Yb Yb Yb Yb Sm Yb Yb Yb Yb Yb Yb, ×2, 40.46, +4.6
Sm Sm Sm Sm Yb Yb Yb Yb Eu Eu Eu Eu Eu Eu Eu Yb Eu Eu Eu Eu Eu Eu Eu Eu Eu Yb Eu Eu Eu Eu Yb Yb Eu Eu Eu Yb Eu Yb Sm Sm Sm Sm Eu Eu Eu Eu Yb Eu Yb Eu Yb Yb Yb Yb, ×2, 40.39, +3.9
Sm Sm Sm Sm Yb Yb Yb Yb Eu Eu Eu Eu Eu Eu Eu Eu Yb Eu Eu Eu Yb Yb Eu Eu Eu Yb Eu Eu Eu Eu Eu Yb Eu Eu Eu Yb Eu Eu Sm Sm Sm Sm Yb Eu Yb Yb Eu Eu Yb Eu Eu Yb Yb Eu, ×2, 40.43, +4.3
Sm Sm Sm Sm Sm Sm Sm Sm Eu Eu Eu Eu Eu Eu Eu Eu Eu Eu Eu Eu Eu Yb Eu Eu Eu Yb Eu Eu Eu Eu Eu Yb Eu Eu Eu Yb Yb Eu Yb Eu Yb Yb Eu Eu Eu Yb Yb Yb Yb Yb Yb Yb Eu Yb, ×2, 40.44, +4.7
Sm Sm Sm Sm Sm Sm Sm Sm Eu Eu Eu Eu Eu Eu Eu Eu Eu Eu Eu Eu Eu Eu Eu Eu Eu Eu Eu Eu Eu Eu Eu Eu Eu Yb Eu Eu Eu Eu Yb Yb Yb Yb Yb Yb Yb Yb Yb Yb Eu Yb Yb Yb Yb Yb, ×2, 40.46, +3.7
Yb Eu Yb Yb Yb Yb Yb Yb Eu Eu Eu Eu Eu Eu Eu Eu Eu Eu Eu Eu Yb Eu Eu Eu Yb Yb Eu Eu Eu Eu Eu Sm Eu Eu Yb Eu Yb Yb Sm Sm Sm Sm Eu Eu Yb Eu Eu Yb Sm Eu Eu Sm Sm Yb, ×2, 40.45, +4.3
Sm Sm Sm Sm Sm Sm Sm Sm Eu Eu Eu Eu Eu Eu Yb Eu Eu Eu Eu Eu Eu Yb Eu Yb Eu Yb Eu Eu Eu Eu Yb Eu Eu Eu Eu Eu Yb Eu Eu Yb Yb Yb Yb Yb Eu Eu Eu Yb Eu Yb Yb Eu Yb Yb, ×2, 40.41, +4.5
Sm Sm Sm Sm Sm Sm Sm Sm Eu Eu Eu Eu Eu Eu Eu Eu Eu Eu Eu Yb Eu Eu Eu Eu Eu Eu Eu Eu Eu Eu Eu Eu Eu Eu Eu Eu Eu Eu Yb Yb Yb Yb Yb Yb Yb Yb Yb Yb Yb Yb Yb Eu Yb Yb, ×2, 40.45, +3.7
Sm Sm Sm Sm Sm Sm Sm Sm Eu Eu Eu Yb Eu Eu Eu Eu Eu Eu Eu Eu Eu Eu Eu Eu Eu Eu Eu Eu Eu Eu Eu Eu Eu Eu Eu Eu Eu Eu Yb Yb Yb Yb Yb Yb Yb Yb Yb Yb Yb Eu Yb Yb Yb Yb, ×2, 40.44, +3.3
Sm Sm Sm Sm Sm Sm Sm Sm Eu Eu Eu Eu Eu Eu Eu Eu Eu Eu Eu Eu Eu Eu Yb Eu Eu Eu Eu Eu Eu Eu Eu Eu Eu Eu Eu Eu Eu Eu Yb Yb Yb Yb Yb Yb Yb Yb Yb Yb Yb Eu Yb Yb Yb Yb, ×2, 40.45, +3.8
Sm Sm Sm Sm Sm Sm Sm Sm Eu Eu Eu Eu Eu Eu Eu Eu Eu Eu Eu Yb Eu Yb Eu Eu Eu Eu Eu Eu Eu Yb Yb Eu Eu Yb Eu Yb Eu Yb Eu Yb Yb Yb Eu Eu Eu Eu Yb Yb Eu Yb Yb Yb Eu Yb, ×2, 40.38, +4.5
Sm Sm Sm Sm Sm Sm Sm Sm Yb Eu Eu Eu Eu Eu Eu Eu Eu Eu Eu Eu Eu Eu Eu Eu Eu Eu Eu Eu Eu Eu Eu Eu Eu Eu Eu Eu Eu Eu Yb Eu Yb Yb Yb Yb Yb Yb Yb Yb Yb Yb Yb Yb Yb Yb, ×2, 40.46, +4.2
Sm Sm Sm Sm Sm Sm Sm Sm Eu Eu Eu Eu Eu Eu Yb Eu Eu Eu Eu Eu Eu Eu Eu Eu Eu Eu Eu Eu Eu Eu Eu Eu Eu Eu Eu Eu Eu Eu Yb Yb Yb Eu Yb Yb Yb Yb Yb Yb Yb Yb Yb Yb Yb Yb, ×2, 40.46, +4.3
Sm Sm Sm Sm Sm Sm Sm Sm Eu Eu Eu Eu Eu Eu Eu Eu Eu Eu Eu Eu Eu Eu Eu Eu Eu Eu Eu Eu Eu Eu Eu Eu Eu Eu Eu Eu Yb Eu Yb Yb Eu Yb Yb Yb Yb Yb Yb Yb Yb Yb Yb Yb Yb Yb, ×2, 40.45, +3.8
Sm Sm Sm Sm Sm Sm Sm Sm Eu Eu Eu Eu Eu Eu Eu Eu Eu Eu Eu Eu Eu Eu Eu Eu Eu Eu Eu Eu Eu Eu Eu Eu Eu Eu Yb Eu Eu Eu Yb Yb Yb Yb Yb Yb Yb Eu Yb Yb Yb Yb Yb Yb Yb Yb, ×2, 40.46, +3.5
Sm Sm Sm Sm Sm Sm Sm Sm Eu Eu Eu Eu Eu Eu Eu Eu Eu Eu Eu Eu Eu Eu Eu Yb Eu Eu Eu Eu Eu Eu Eu Eu Eu Eu Eu Eu Eu Eu Yb Yb Yb Yb Yb Yb Yb Yb Yb Yb Eu Yb Yb Yb Yb Yb, ×2, 40.46, +3.4
Sm Sm Sm Sm Sm Sm Sm Sm Eu Eu Eu Eu Eu Eu Eu Eu Eu Eu Eu Eu Eu Eu Eu Eu Eu Yb Eu Eu Eu Eu Eu Eu Eu Eu Eu Eu Eu Eu Yb Yb Yb Yb Yb Yb Yb Yb Yb Eu Yb Yb Yb Yb Yb Yb, ×2, 40.45, +4.0
Sm Sm Sm Sm Sm Sm Sm Sm Eu Eu Eu Eu Eu Eu Eu Eu Eu Eu Eu Eu Eu Eu Eu Eu Eu Eu Eu Yb Eu Eu Eu Eu Eu Eu Eu Eu Eu Eu Yb Yb Yb Yb Yb Yb Yb Yb Yb Yb Yb Yb Yb Yb Eu Yb, ×2, 40.45, +3.8
Sm Sm Sm Sm Yb Yb Yb Yb Eu Eu Eu Yb Eu Yb Eu Eu Eu Eu Eu Yb Eu Eu Eu Eu Yb Eu Eu Eu Eu Eu Eu Yb Eu Eu Eu Eu Eu Yb Sm Sm Sm Sm Yb Eu Eu Eu Eu Yb Yb Yb Eu Yb Yb Eu, ×2, 40.43, +4.4
Sm Sm Sm Sm Sm Sm Sm Sm Eu Eu Eu Eu Eu Eu Eu Eu Eu Eu Eu Eu Eu Eu Eu Eu Eu Eu Eu Eu Eu Eu Eu Eu Eu Eu Eu Eu Yb Eu Yb Yb Yb Yb Eu Yb Yb Yb Yb Yb Yb Yb Yb Yb Yb Yb, ×2, 40.44, +3.3
Sm Sm Sm Sm Yb Yb Yb Yb Eu Eu Eu Eu Eu Eu Eu Eu Eu Eu Eu Yb Eu Yb Eu Yb Eu Yb Eu Eu Eu Eu Eu Yb Eu Eu Eu Yb Eu Yb Sm Sm Sm Sm Eu Eu Eu Yb Yb Eu Eu Eu Yb Yb Yb Eu, ×2, 40.43, +4.3
Sm Sm Sm Sm Sm Sm Sm Sm Eu Eu Eu Eu Yb Eu Eu Eu Eu Eu Eu Eu Eu Eu Eu Eu Eu Eu Eu Eu Eu Eu Eu Eu Eu Eu Eu Eu Eu Eu Yb Yb Yb Yb Yb Yb Yb Yb Yb Yb Yb Yb Yb Yb Yb Eu, ×2, 40.47, +3.9
Sm Sm Sm Sm Yb Yb Yb Yb Eu Eu Eu Eu Eu Eu Eu Eu Yb Eu Eu Eu Eu Yb Eu Eu Eu Eu Eu Eu Eu Eu Eu Yb Eu Eu Yb Eu Eu Yb Sm Sm Sm Sm Yb Yb Eu Eu Eu Eu Yb Eu Yb Yb Yb Yb, ×2, 40.43, +3.9
Yb Yb Yb Yb Sm Sm Sm Sm Eu Eu Eu Eu Eu Eu Eu Eu Eu Eu Eu Eu Eu Yb Eu Eu Yb Yb Eu Eu Eu Eu Eu Yb Eu Yb Yb Eu Eu Yb Yb Eu Eu Yb Yb Eu Sm Yb Yb Sm Eu Sm Sm Eu Eu Eu, ×2, 40.42, +4.7
Sm Sm Sm Sm Sm Sm Sm Sm Eu Eu Eu Eu Eu Eu Eu Yb Eu Eu Eu Eu Eu Eu Eu Eu Eu Eu Eu Eu Eu Eu Eu Eu Eu Eu Eu Eu Eu Eu Yb Yb Eu Yb Yb Yb Yb Yb Yb Yb Yb Yb Yb Yb Yb Yb, ×2, 40.46, +4.2
Sm Sm Sm Sm Sm Sm Sm Sm Yb Eu Eu Eu Eu Eu Eu Eu Yb Eu Eu Eu Eu Eu Eu Eu Eu Eu Eu Eu Eu Yb Eu Eu Eu Eu Yb Eu Eu Yb Yb Yb Yb Yb Yb Yb Yb Eu Eu Yb Eu Yb Yb Eu Yb Eu, ×2, 40.40, +4.5
Sm Sm Sm Sm Sm Sm Sm Sm Eu Eu Eu Eu Eu Eu Eu Eu Eu Eu Eu Eu Eu Eu Eu Eu Eu Eu Eu Eu Eu Eu Eu Eu Eu Eu Yb Eu Eu Eu Yb Yb Yb Yb Yb Yb Yb Yb Yb Yb Yb Yb Yb Eu Yb Yb, ×2, 40.45, +3.8
Sm Sm Sm Sm Sm Sm Sm Sm Eu Eu Eu Eu Eu Eu Eu Eu Eu Eu Eu Eu Eu Eu Eu Eu Eu Eu Eu Eu Eu Eu Eu Eu Eu Eu Eu Eu Yb Eu Yb Yb Yb Yb Yb Yb Yb Yb Yb Yb Yb Eu Yb Yb Yb Yb, ×2, 40.43, +3.4
Eu Yb Yb Yb Sm Sm Sm Sm Eu Eu Eu Eu Eu Eu Eu Eu Eu Eu Eu Eu Eu Eu Eu Eu Eu Yb Eu Eu Eu Yb Eu Yb Eu Eu Yb Eu Yb Yb Eu Eu Eu Yb Yb Yb Sm Eu Yb Sm Yb Sm Sm Eu Yb Yb, ×2, 40.41, +4.7
Sm Sm Sm Sm Yb Yb Eu Yb Eu Eu Eu Eu Eu Yb Eu Eu Eu Eu Eu Eu Yb Eu Eu Eu Eu Eu Eu Eu Yb Eu Yb Yb Eu Eu Eu Yb Eu Eu Sm Sm Sm Sm Eu Eu Eu Yb Yb Yb Yb Yb Eu Eu Yb Yb, ×2, 40.41, +4.7
Sm Sm Sm Sm Sm Sm Sm Sm Eu Eu Eu Eu Eu Eu Eu Eu Eu Eu Eu Eu Yb Yb Eu Yb Eu Eu Eu Eu Eu Eu Eu Eu Eu Eu Yb Eu Yb Yb Yb Yb Yb Yb Yb Eu Eu Eu Eu Yb Yb Eu Yb Eu Yb Yb, ×2, 40.44, +4.2
Sm Sm Sm Sm Yb Yb Yb Yb Eu Eu Eu Yb Eu Yb Eu Eu Eu Eu Eu Eu Eu Eu Eu Eu Eu Yb Eu Eu Eu Eu Yb Yb Eu Eu Yb Eu Yb Eu Sm Sm Sm Sm Eu Eu Eu Yb Eu Yb Yb Eu Eu Yb Yb Eu, ×2, 40.41, +4.4
Sm Sm Sm Sm Sm Sm Sm Sm Eu Eu Eu Eu Eu Eu Eu Eu Eu Eu Eu Eu Eu Eu Eu Eu Eu Eu Eu Yb Eu Eu Eu Eu Eu Eu Eu Eu Eu Eu Yb Yb Yb Yb Yb Yb Yb Yb Yb Yb Yb Yb Yb Eu Yb Yb, ×2, 40.46, +3.8
Sm Sm Sm Sm Sm Sm Sm Sm Eu Yb Eu Eu Eu Eu Eu Eu Eu Eu Eu Eu Eu Eu Eu Eu Eu Eu Eu Eu Eu Eu Eu Eu Eu Eu Eu Eu Eu Eu Yb Yb Yb Yb Yb Yb Yb Yb Eu Yb Yb Yb Yb Yb Yb Yb, ×2, 40.44, +3.7
Sm Sm Sm Sm Sm Sm Sm Sm Eu Yb Eu Eu Eu Eu Eu Eu Eu Eu Eu Yb Eu Eu Eu Eu Eu Yb Eu Eu Eu Eu Eu Yb Eu Eu Eu Eu Eu Yb Yb Yb Yb Yb Yb Eu Yb Eu Eu Yb Eu Yb Yb Yb Eu Yb, ×2, 40.45, +4.3
Yb Yb Eu Yb Yb Eu Eu Yb Eu Eu Eu Eu Eu Eu Eu Eu Yb Eu Eu Eu Yb Eu Eu Eu Eu Yb Eu Eu Eu Eu Eu Sm Eu Eu Yb Eu Eu Yb Sm Sm Sm Sm Yb Yb Eu Eu Yb Eu Sm Yb Yb Sm Sm Yb, ×2, 40.44, +4.5
Sm Sm Sm Sm Sm Sm Sm Sm Eu Eu Eu Eu Eu Eu Eu Eu Eu Eu Eu Eu Eu Eu Eu Eu Eu Eu Yb Eu Eu Eu Eu Eu Eu Eu Eu Eu Eu Eu Yb Yb Yb Eu Yb Yb Yb Yb Yb Yb Yb Yb Yb Yb Yb Yb, ×2, 40.47, +4.1
Sm Sm Sm Sm Sm Sm Sm Sm Eu Eu Eu Eu Yb Eu Eu Eu Eu Eu Eu Eu Eu Eu Eu Eu Eu Eu Eu Eu Eu Eu Eu Eu Eu Eu Eu Eu Eu Eu Yb Yb Yb Yb Yb Yb Yb Yb Yb Yb Eu Yb Yb Yb Yb Yb, ×2, 40.46, +3.9
Yb Yb Yb Yb Sm Sm Sm Sm Eu Eu Eu Eu Eu Eu Eu Eu Eu Eu Eu Eu Eu Yb Eu Eu Yb Eu Eu Eu Eu Eu Eu Yb Eu Yb Eu Eu Eu Yb Eu Yb Eu Yb Yb Eu Sm Eu Yb Sm Yb Sm Sm Yb Eu Yb, ×2, 40.43, +4.3
Sm Sm Sm Sm Sm Sm Sm Sm Eu Eu Eu Eu Eu Eu Eu Eu Eu Eu Eu Eu Eu Eu Eu Eu Eu Eu Eu Eu Eu Eu Eu Eu Eu Eu Yb Eu Eu Eu Yb Yb Yb Yb Yb Yb Eu Yb Yb Yb Yb Yb Yb Yb Yb Yb, ×2, 40.46, +3.7
Eu Yb Yb Yb Sm Sm Sm Sm Eu Yb Eu Yb Eu Eu Eu Eu Eu Eu Eu Eu Yb Yb Eu Eu Eu Eu Eu Eu Eu Eu Eu Eu Eu Eu Yb Eu Yb Yb Eu Eu Yb Yb Yb Yb Sm Eu Yb Sm Yb Sm Sm Eu Eu Eu, ×2, 40.41, +4.2
Sm Sm Sm Sm Sm Sm Sm Sm Eu Eu Eu Eu Eu Eu Eu Eu Eu Eu Eu Eu Eu Eu Eu Eu Eu Eu Eu Eu Yb Eu Eu Eu Eu Eu Eu Eu Eu Eu Yb Yb Yb Eu Yb Yb Yb Yb Yb Yb Yb Yb Yb Yb Yb Yb, ×2, 40.44, +4.0
Sm Sm Sm Sm Sm Sm Sm Sm Eu Eu Eu Eu Eu Eu Eu Eu Eu Eu Eu Eu Eu Eu Eu Eu Eu Yb Eu Eu Eu Eu Eu Eu Eu Eu Eu Eu Eu Eu Yb Yb Yb Yb Yb Yb Eu Yb Yb Yb Yb Yb Yb Yb Yb Yb, ×2, 40.44, +3.7
Sm Sm Sm Sm Sm Sm Sm Sm Eu Eu Eu Eu Eu Eu Eu Eu Eu Eu Eu Eu Eu Eu Eu Eu Eu Eu Eu Eu Eu Eu Eu Eu Eu Eu Eu Eu Yb Eu Yb Yb Yb Eu Yb Yb Yb Yb Yb Yb Yb Yb Yb Yb Yb Yb, ×2, 40.46, +3.8
Sm Sm Sm Sm Sm Sm Sm Sm Eu Eu Eu Eu Eu Eu Eu Eu Eu Eu Eu Eu Eu Eu Eu Eu Yb Eu Eu Eu Eu Eu Eu Eu Eu Eu Eu Eu Eu Eu Yb Eu Yb Yb Yb Yb Yb Yb Yb Yb Yb Yb Yb Yb Yb Yb, ×2, 40.46, +3.7
Sm Sm Sm Sm Sm Sm Sm Sm Eu Eu Eu Eu Eu Eu Eu Eu Eu Eu Eu Eu Eu Eu Eu Yb Eu Eu Eu Eu Eu Eu Eu Eu Eu Eu Eu Eu Eu Eu Yb Yb Yb Yb Yb Yb Yb Yb Yb Yb Yb Eu Yb Yb Yb Yb, ×2, 40.46, +3.5
Sm Sm Sm Sm Sm Sm Sm Sm Eu Eu Eu Eu Eu Eu Eu Eu Yb Eu Eu Eu Yb Yb Eu Eu Eu Eu Eu Eu Eu Eu Yb Eu Eu Eu Eu Yb Eu Eu Yb Yb Yb Yb Eu Eu Yb Yb Yb Yb Eu Yb Yb Yb Eu Eu, ×2, 40.42, +3.8
Sm Sm Sm Sm Eu Yb Yb Yb Eu Eu Eu Yb Eu Eu Eu Eu Yb Eu Eu Yb Eu Eu Eu Eu Eu Eu Eu Eu Eu Eu Eu Eu Eu Eu Eu Eu Eu Yb Sm Sm Sm Sm Yb Eu Eu Yb Yb Eu Yb Yb Yb Yb Yb Yb, ×2, 40.43, +4.3
Sm Sm Sm Sm Yb Yb Yb Yb Eu Eu Eu Eu Eu Yb Eu Eu Eu Eu Eu Eu Eu Eu Eu Eu Eu Yb Eu Eu Eu Eu Yb Yb Eu Eu Eu Eu Yb Yb Sm Sm Sm Sm Eu Yb Yb Eu Eu Yb Eu Eu Yb Yb Yb Eu, ×2, 40.41, +3.7
Sm Sm Sm Sm Sm Sm Sm Sm Eu Eu Eu Eu Eu Eu Eu Eu Yb Eu Eu Eu Eu Eu Eu Eu Eu Eu Eu Eu Eu Eu Eu Eu Eu Eu Eu Eu Eu Eu Yb Yb Yb Yb Yb Yb Yb Yb Yb Yb Yb Yb Eu Yb Yb Yb, ×2, 40.45, +3.9
Sm Sm Sm Sm Yb Yb Yb Yb Yb Eu Eu Eu Eu Eu Eu Eu Eu Eu Eu Eu Eu Eu Eu Yb Eu Eu Eu Eu Eu Eu Yb Eu Eu Eu Eu Yb Eu Yb Sm Sm Sm Sm Yb Eu Eu Yb Eu Yb Yb Yb Eu Yb Yb Eu, ×2, 40.41, +4.4
Sm Sm Sm Sm Sm Sm Sm Sm Eu Eu Eu Eu Eu Eu Eu Eu Eu Eu Yb Eu Eu Eu Eu Eu Eu Eu Eu Eu Eu Eu Eu Eu Eu Eu Eu Eu Eu Eu Yb Yb Yb Yb Yb Yb Yb Eu Yb Yb Yb Yb Yb Yb Yb Yb, ×2, 40.47, +3.7
Sm Sm Sm Sm Sm Sm Sm Sm Eu Eu Eu Eu Eu Eu Eu Eu Eu Eu Eu Eu Eu Eu Eu Eu Eu Eu Eu Eu Eu Eu Yb Eu Eu Eu Eu Eu Eu Eu Yb Yb Yb Yb Yb Yb Yb Eu Yb Yb Yb Yb Yb Yb Yb Yb, ×2, 40.47, +3.2
Sm Sm Sm Sm Yb Yb Eu Yb Eu Eu Eu Eu Eu Eu Yb Eu Eu Eu Eu Eu Eu Yb Eu Eu Eu Eu Eu Eu Eu Eu Eu Yb Eu Yb Yb Eu Eu Yb Sm Sm Sm Sm Eu Eu Eu Eu Eu Yb Yb Yb Yb Yb Yb Yb, ×2, 40.44, +4.5
Sm Sm Sm Sm Sm Sm Sm Sm Eu Eu Eu Eu Eu Eu Eu Eu Eu Eu Eu Eu Eu Eu Eu Eu Yb Eu Eu Eu Eu Eu Eu Eu Eu Eu Eu Eu Eu Eu Eu Yb Yb Yb Yb Yb Yb Yb Yb Yb Yb Yb Yb Yb Yb Yb, ×2, 40.46, +3.7
Sm Sm Sm Sm Yb Eu Yb Yb Eu Eu Eu Yb Eu Eu Eu Eu Yb Eu Eu Eu Yb Eu Eu Eu Eu Eu Eu Eu Eu Eu Eu Yb Eu Eu Eu Eu Yb Yb Sm Sm Sm Sm Eu Yb Eu Eu Yb Eu Yb Yb Yb Yb Yb Eu, ×2, 40.41, +4.2
Sm Sm Sm Sm Sm Sm Sm Sm Eu Eu Eu Eu Eu Eu Eu Eu Eu Eu Yb Eu Eu Eu Eu Eu Eu Eu Eu Eu Eu Eu Eu Eu Eu Eu Eu Eu Eu Eu Yb Yb Yb Yb Yb Yb Yb Yb Yb Yb Yb Yb Eu Yb Yb Yb, ×2, 40.45, +4.2
Sm Sm Sm Sm Sm Sm Sm Sm Eu Eu Eu Eu Eu Eu Eu Eu Eu Eu Eu Eu Eu Eu Eu Eu Eu Eu Eu Eu Eu Eu Eu Eu Eu Eu Eu Eu Eu Yb Yb Yb Yb Yb Yb Yb Yb Yb Yb Yb Yb Yb Yb Yb Eu Yb, ×2, 40.45, +3.8
Sm Sm Sm Sm Sm Sm Sm Sm Eu Eu Eu Eu Eu Eu Eu Eu Eu Eu Eu Eu Eu Eu Eu Yb Eu Eu Eu Eu Eu Eu Eu Eu Eu Eu Eu Eu Eu Eu Yb Eu Yb Yb Yb Yb Yb Yb Yb Yb Yb Yb Yb Yb Yb Yb, ×2, 40.45, +3.7
Sm Sm Sm Sm Sm Sm Sm Sm Eu Eu Eu Eu Yb Eu Eu Eu Eu Eu Eu Eu Eu Eu Eu Eu Eu Eu Eu Eu Eu Eu Eu Eu Eu Eu Eu Eu Eu Eu Yb Yb Yb Yb Yb Yb Yb Eu Yb Yb Yb Yb Yb Yb Yb Yb, ×2, 40.48, +3.9
Sm Sm Sm Sm Sm Sm Sm Sm Eu Eu Eu Eu Eu Eu Eu Eu Eu Eu Eu Eu Eu Eu Eu Eu Eu Eu Yb Eu Eu Eu Eu Eu Eu Eu Eu Eu Eu Eu Yb Yb Yb Yb Yb Yb Yb Yb Yb Yb Yb Yb Yb Eu Yb Yb, ×2, 40.44, +3.8
Sm Sm Sm Sm Sm Sm Sm Sm Eu Eu Eu Eu Eu Eu Eu Eu Eu Eu Eu Eu Eu Eu Eu Eu Eu Eu Eu Eu Eu Eu Eu Eu Eu Eu Eu Eu Eu Eu Yb Yb Yb Yb Yb Yb Yb Yb Yb Yb Yb Yb Yb Yb Yb Yb, ×2, 40.48, +2.9
Sm Sm Sm Sm Sm Sm Sm Sm Yb Eu Eu Eu Eu Eu Eu Eu Eu Eu Eu Eu Eu Eu Eu Eu Eu Eu Eu Eu Eu Eu Eu Eu Eu Eu Eu Eu Eu Eu Yb Yb Yb Yb Yb Yb Yb Yb Eu Yb Yb Yb Yb Yb Yb Yb, ×2, 40.46, +4.1
Sm Sm Sm Sm Sm Sm Sm Sm Eu Eu Eu Eu Eu Eu Eu Eu Eu Eu Eu Eu Eu Eu Eu Eu Eu Eu Eu Yb Eu Eu Eu Eu Eu Eu Eu Eu Eu Eu Yb Yb Yb Eu Yb Yb Yb Yb Yb Yb Yb Yb Yb Yb Yb Yb, ×2, 40.45, +4.2
Sm Sm Sm Sm Yb Eu Yb Yb Eu Eu Eu Eu Eu Eu Eu Eu Yb Eu Eu Eu Yb Eu Eu Eu Eu Eu Eu Eu Eu Eu Eu Yb Eu Eu Eu Yb Eu Yb Sm Sm Sm Sm Yb Eu Eu Yb Eu Yb Yb Yb Eu Yb Yb Yb, ×2, 40.43, +4.2
Sm Sm Sm Sm Eu Yb Eu Yb Eu Eu Eu Yb Eu Eu Eu Yb Eu Eu Eu Eu Eu Eu Eu Eu Eu Yb Eu Eu Yb Eu Eu Yb Eu Yb Eu Eu Eu Eu Sm Sm Sm Sm Yb Eu Eu Yb Yb Eu Yb Yb Eu Yb Yb Yb, ×2, 40.39, +4.6
Sm Sm Sm Sm Sm Sm Sm Sm Eu Eu Eu Eu Eu Eu Eu Eu Eu Eu Eu Eu Yb Eu Eu Eu Eu Eu Eu Eu Eu Yb Yb Yb Eu Yb Eu Eu Yb Eu Yb Yb Yb Yb Eu Yb Eu Eu Yb Yb Eu Eu Yb Yb Yb Eu, ×2, 40.43, +4.2
Sm Sm Sm Sm Eu Yb Yb Yb Eu Eu Eu Eu Eu Yb Yb Eu Eu Eu Eu Eu Eu Yb Eu Eu Eu Eu Eu Eu Eu Eu Eu Yb Eu Eu Eu Yb Eu Yb Sm Sm Sm Sm Eu Eu Yb Eu Eu Yb Yb Yb Eu Yb Yb Yb, ×2, 40.42, +4.6
Sm Sm Sm Sm Sm Sm Sm Sm Eu Eu Eu Eu Eu Eu Eu Eu Eu Eu Eu Eu Eu Eu Eu Eu Eu Yb Eu Eu Eu Eu Eu Eu Eu Eu Eu Eu Eu Eu Yb Yb Yb Eu Yb Yb Yb Yb Yb Yb Yb Yb Yb Yb Yb Yb, ×2, 40.47, +4.0
Sm Sm Sm Sm Yb Yb Yb Yb Eu Eu Eu Eu Eu Eu Eu Eu Eu Eu Eu Eu Eu Eu Eu Yb Eu Eu Eu Eu Eu Yb Yb Yb Eu Eu Eu Eu Eu Yb Sm Sm Sm Sm Eu Eu Yb Yb Yb Eu Yb Yb Eu Yb Yb Eu, ×2, 40.40, +4.6
Sm Sm Sm Sm Yb Yb Eu Yb Eu Yb Eu Eu Eu Eu Eu Eu Eu Eu Eu Eu Yb Eu Eu Eu Eu Eu Eu Eu Yb Eu Eu Yb Eu Eu Eu Eu Eu Yb Sm Sm Sm Sm Eu Yb Yb Eu Eu Eu Yb Yb Yb Yb Yb Yb, ×2, 40.45, +4.4
Sm Sm Sm Sm Sm Sm Sm Sm Eu Eu Eu Yb Eu Eu Eu Eu Eu Eu Eu Eu Eu Eu Eu Eu Eu Eu Eu Eu Eu Eu Eu Eu Eu Eu Eu Eu Eu Eu Yb Yb Yb Yb Yb Yb Eu Yb Yb Yb Yb Yb Yb Yb Yb Yb, ×2, 40.43, +3.3
Sm Sm Sm Sm Sm Sm Sm Sm Eu Eu Eu Eu Eu Eu Eu Eu Eu Eu Eu Eu Eu Eu Eu Eu Eu Eu Eu Eu Eu Eu Eu Eu Eu Eu Yb Eu Eu Eu Yb Yb Yb Yb Yb Yb Yb Yb Eu Yb Yb Yb Yb Yb Yb Yb, ×2, 40.45, +3.7
Yb Yb Yb Yb Sm Sm Sm Sm Eu Eu Eu Yb Eu Eu Eu Eu Yb Eu Eu Eu Eu Yb Eu Eu Eu Eu Eu Eu Yb Eu Eu Yb Eu Eu Eu Eu Eu Yb Eu Eu Yb Eu Yb Eu Sm Eu Yb Sm Yb Sm Sm Yb Eu Yb, ×2, 40.41, +4.5
Sm Sm Sm Sm Yb Yb Yb Yb Eu Eu Eu Eu Eu Eu Eu Eu Yb Eu Eu Eu Eu Eu Eu Eu Eu Yb Eu Eu Eu Eu Yb Yb Eu Eu Eu Eu Yb Yb Sm Sm Sm Sm Eu Eu Eu Eu Yb Eu Yb Eu Yb Yb Yb Yb, ×2, 40.40, +3.7
Yb Yb Yb Eu Sm Sm Sm Sm Eu Yb Eu Eu Eu Eu Yb Eu Eu Eu Eu Eu Eu Yb Eu Eu Eu Eu Eu Eu Eu Eu Yb Eu Eu Eu Yb Eu Yb Eu Yb Yb Eu Eu Yb Yb Sm Yb Yb Sm Eu Sm Sm Eu Yb Eu, ×2, 40.40, +4.7
Sm Sm Sm Sm Sm Sm Sm Sm Eu Eu Eu Eu Eu Eu Eu Eu Eu Eu Eu Eu Eu Eu Eu Eu Eu Eu Eu Eu Eu Eu Eu Eu Eu Eu Yb Eu Eu Eu Yb Yb Yb Yb Yb Yb Yb Yb Yb Yb Yb Yb Yb Yb Yb Eu, ×2, 40.44, +3.5
Yb Yb Yb Yb Sm Sm Sm Sm Eu Eu Eu Yb Eu Eu Eu Eu Eu Eu Eu Eu Yb Eu Eu Eu Eu Yb Eu Eu Eu Eu Yb Eu Eu Yb Eu Yb Eu Eu Yb Eu Yb Eu Yb Eu Sm Yb Yb Sm Eu Sm Sm Eu Eu Yb, ×2, 40.41, +4.4
Sm Sm Sm Sm Sm Sm Sm Sm Eu Eu Eu Eu Eu Eu Eu Eu Eu Eu Eu Eu Yb Eu Eu Yb Eu Yb Eu Eu Eu Yb Eu Eu Eu Eu Yb Eu Yb Yb Eu Yb Yb Yb Eu Eu Yb Eu Eu Yb Yb Yb Yb Yb Eu Eu, ×2, 40.42, +4.7
Yb Yb Yb Yb Sm Sm Sm Sm Eu Eu Eu Eu Eu Eu Yb Eu Eu Eu Eu Eu Yb Yb Eu Eu Eu Yb Eu Eu Yb Eu Yb Eu Eu Eu Eu Yb Eu Eu Eu Eu Yb Eu Yb Eu Sm Yb Yb Sm Yb Sm Sm Eu Eu Eu, ×2, 40.42, +4.5
Eu Yb Yb Yb Sm Sm Sm Sm Eu Eu Eu Yb Eu Eu Eu Eu Eu Eu Eu Yb Eu Yb Eu Eu Eu Eu Eu Eu Eu Eu Eu Yb Eu Yb Yb Eu Eu Yb Yb Eu Eu Eu Yb Eu Sm Eu Yb Sm Eu Sm Sm Yb Yb Yb, ×2, 40.41, +4.6

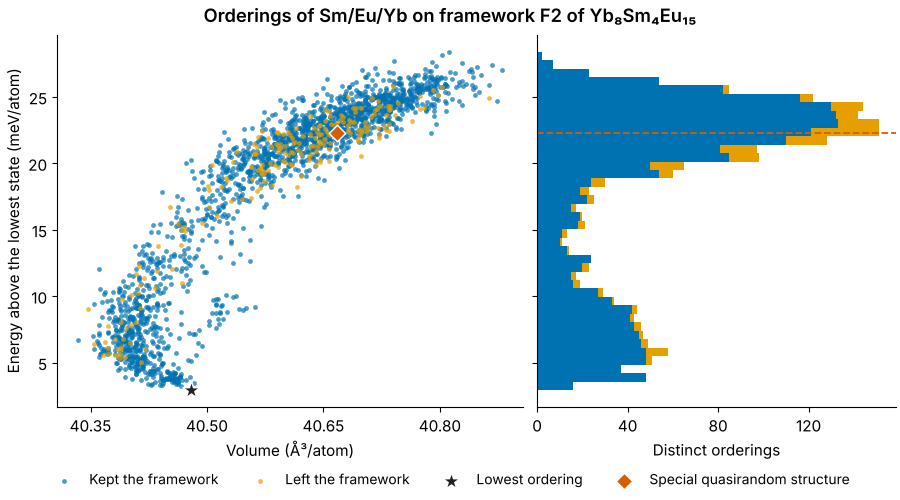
A sample of 2,088 orderings of Sm/Eu/Yb in the 54-atom cell of framework F2, weighted towards low energies, lies from +2.9 to +28.4 meV/atom once relaxed. The special quasirandom structure lies at +22.3. In 208 the atoms left the framework.
